# Compression and biaxial strain: Sr2HSN, polymorph S4

The nominal charges in Sr2HSN are Sr +2, H +1, S -2 and N -3.

## Compression and biaxial strain of Sr2HSN, polymorph S4

The elastic constants hold for small strains. These calculations go further, to see how the crystal stiffens under pressure, which of its bonds give way, and what it would cost to hold it to a substrate. They also follow its gap.

### The set-up

The settings and the unstrained structure are those of the elastic constants: VASP with plane waves up to 600 eV and r²SCAN+rVV10, in a cell of 10 atoms with a 5×3×3 k-mesh. There is no spin polarisation or spin–orbit coupling. Normal stresses first have the finite basis's offset taken off, which the strained cells put at 0.115 GPa, with tension positive, times the unstrained volume over the cell's own. The unstrained cell keeps a stress of -0.008 -0.014 -0.013 0.000 0.000 0.000 GPa, with tension positive and in the order xx, yy, zz, yz, xz, xy. All pressures, stresses and energies here are counted from the unstrained cell's. A gap is the least over the k-mesh and the two k-points at which an earlier k-mesh had its band edges, so an edge that moved elsewhere, or to another k-point that was equivalent before the strain, would be missed. The k-points are in the calculated cell's reciprocal vectors. A relaxation starts from a guess in the open learned potential PET-OMat, as far as that stays near the start, and DFT takes it to forces under 10 meV/Å, or 20 after eight points. One that doesn't get there may end by repeating its best geometry. For each point the listings have VASP's last cycle, its energy in eV and its stress, and then the largest force. The stress is in kbar, in the order xx, yy, zz, xy, yz, zx, and is positive in compression, so a tenth of the mean of the first three is a pressure in GPa. The unstrained cell's last point was:

```
DAV:   5    -0.133708972291E+03   -0.28922E-08   -0.73554E-09   588   0.822E-04
   1 F= -.13370897E+03 E0= -.13370897E+03  d E =-.184732E-21
  in kB      -1.07405    -1.01353    -1.02365     0.00000     0.00000     0.00000
```

The levels, in eV, are:

```
on the mesh  k = 0.0000 0.0000 0.0000  highest filled 3.1831  lowest empty 6.0391
at an edge   k = 0.0000 0.0000 0.0000  highest filled 3.1831  lowest empty 6.0391
```

The gap is 6.0391 − 3.1831 = 2.8560 eV.

### Under pressure

At each pressure the cell and the atoms relax to the least enthalpy, E + PV. The cell keeps its atoms and whatever symmetry it has, so a transition that needs a larger or less symmetric one would not show. Space groups are those found within 0.01 Å.

At a target of -1.00 GPa the points were:

```
point 1
DAV:   9    -0.133697529357E+03   -0.48840E-09   -0.10125E-06  1160   0.696E-03
   1 F= -.13369753E+03 E0= -.13369753E+03  d E =-.322919E-11
  in kB     -11.10654   -10.87744   -11.19641     0.00000     0.00000     0.00000
  largest force 5.0 meV/Å
```

The last point's cell, positions and forces are:

```
  volume of cell :      195.89
      direct lattice vectors                 reciprocal lattice vectors
     4.029229100  0.000000000  0.000000000     0.248186433  0.000000000 -0.000000000
     0.000000000  0.000000000  6.035867300    -0.000000000  0.000000000  0.165676273
     0.000000000 -8.054675700  0.000000000     0.000000000 -0.124151491  0.000000000

 POSITION                                       TOTAL-FORCE (eV/Angst)
 -----------------------------------------------------------------------------------
      0.00000     -6.59613      5.14220        -0.000000      0.003423     -0.003707
      2.01461     -1.45855      2.12426        -0.000000     -0.003423     -0.003707
      0.00000     -7.00664      0.05715         0.000000     -0.002798      0.000411
      2.01461     -1.04803      3.07508         0.000000      0.002798      0.000411
      2.01461     -5.18877      3.09676        -0.000000     -0.001126      0.001330
      0.00000     -2.86591      0.07883        -0.000000      0.001126      0.001330
      0.00000     -2.95410      3.07890        -0.000000     -0.001247      0.004022
      2.01461     -5.10058      0.06096        -0.000000      0.001247      0.004022
      0.00000     -7.33214      2.48969        -0.000000      0.002855     -0.002056
      2.01461     -0.72254      5.50762        -0.000000     -0.002855     -0.002056
 -----------------------------------------------------------------------------------
    total drift:                                0.000000      0.000000      0.002127
```

The levels, in eV, are:

```
on the mesh  k = 0.0000 0.0000 0.0000  highest filled 3.0514  lowest empty 5.9373
at an edge   k = 0.0000 0.0000 0.0000  highest filled 3.0511  lowest empty 5.9373
```

The gap is 5.9373 − 3.0514 = 2.8859 eV.

At a target of 1.00 GPa the points were:

```
point 1
DAV:   9    -0.133698280969E+03   -0.16491E-06   -0.18550E-07   920   0.336E-03
   1 F= -.13369828E+03 E0= -.13369828E+03  d E =-.242410E-34
  in kB       8.99140     8.85145     9.14728     0.00000     0.00000     0.00000
  largest force 4.2 meV/Å
```

The last point's cell, positions and forces are:

```
  volume of cell :      188.82
      direct lattice vectors                 reciprocal lattice vectors
     3.989203000  0.000000000  0.000000000     0.250676639  0.000000000 -0.000000000
     0.000000000  0.000000000  5.945092400    -0.000000000  0.000000000  0.168205964
     0.000000000 -7.961786300  0.000000000     0.000000000 -0.125599955  0.000000000

 POSITION                                       TOTAL-FORCE (eV/Angst)
 -----------------------------------------------------------------------------------
      0.00000     -6.47237      5.04628         0.000000     -0.003567      0.002216
      1.99460     -1.48942      2.07373         0.000000      0.003567      0.002216
      0.00000     -6.91584      0.03627        -0.000000      0.002571     -0.000123
      1.99460     -1.04595      3.00882        -0.000000     -0.002571     -0.000123
      1.99460     -5.13969      3.06603         0.000000      0.000270     -0.000877
      0.00000     -2.82210      0.09349         0.000000     -0.000270     -0.000877
      0.00000     -2.92582      3.04755        -0.000000      0.000546     -0.002597
      1.99460     -5.03596      0.07500        -0.000000     -0.000546     -0.002597
      0.00000     -7.26311      2.46005         0.000000     -0.001948      0.001381
      1.99460     -0.69868      5.43260         0.000000      0.001948      0.001381
 -----------------------------------------------------------------------------------
    total drift:                                0.000000      0.000002     -0.007563
```

The levels, in eV, are:

```
on the mesh  k = 0.0000 0.0000 0.0000  highest filled 3.3086  lowest empty 6.1348
at an edge   k = 0.0000 0.0000 0.0000  highest filled 3.3085  lowest empty 6.1348
```

The gap is 6.1348 − 3.3086 = 2.8262 eV.

At a target of 2.00 GPa the points were:

```
point 1
DAV:   9    -0.133669023543E+03    0.43134E-07   -0.13906E-06  1216   0.807E-03
   1 F= -.13366902E+03 E0= -.13366902E+03  d E =-.443043E-25
  in kB      19.08428    18.62224    19.14161     0.00000     0.00000     0.00000
  largest force 6.5 meV/Å
point 2
DAV:   7    -0.133669870782E+03    0.34765E-06   -0.33925E-07   824   0.526E-03
   1 F= -.13366987E+03 E0= -.13366987E+03  d E =-.424121E-24
  in kB      18.90129    19.02952    18.94559     0.00000     0.00000     0.00000
  largest force 2.6 meV/Å
```

The last point's cell, positions and forces are:

```
  volume of cell :      185.83
      direct lattice vectors                 reciprocal lattice vectors
     3.971079409  0.000000000  0.000000000     0.251820701  0.000000000 -0.000000000
     0.000000000  0.000000000  5.909781650    -0.000000000  0.000000000  0.169210989
     0.000000000 -7.918190461  0.000000000     0.000000000 -0.126291481  0.000000000

 POSITION                                       TOTAL-FORCE (eV/Angst)
 -----------------------------------------------------------------------------------
      0.00000     -6.42463      5.00832        -0.000000      0.001719      0.001966
      1.98554     -1.49356      2.05343        -0.000000     -0.001719      0.001966
      0.00000     -6.87325      0.03066         0.000000     -0.000327     -0.002056
      1.98554     -1.04494      2.98555         0.000000      0.000327     -0.002056
      1.98554     -5.11626      3.05347        -0.000000     -0.000779      0.000033
      0.00000     -2.80193      0.09858         0.000000      0.000779      0.000033
      0.00000     -2.91220      3.03404        -0.000000     -0.001274      0.001279
      1.98554     -5.00599      0.07915        -0.000000      0.001274      0.001279
      0.00000     -7.22964      2.44858         0.000000      0.000120     -0.001222
      1.98554     -0.68855      5.40347         0.000000     -0.000120     -0.001222
 -----------------------------------------------------------------------------------
    total drift:                                0.000000      0.000002     -0.006503
```

The levels, in eV, are:

```
on the mesh  k = 0.0000 0.0000 0.0000  highest filled 3.4222  lowest empty 6.2254
at an edge   k = 0.0000 0.0000 0.0000  highest filled 3.4222  lowest empty 6.2254
```

The gap is 6.2254 − 3.4222 = 2.8032 eV.

At a target of 4.00 GPa the points were:

```
point 1
DAV:  10    -0.133564870726E+03    0.14144E-06   -0.91183E-08   752   0.309E-03
   1 F= -.13356487E+03 E0= -.13356487E+03  d E =-.465281E-35
  in kB      39.66799    38.45564    39.44898     0.00000     0.00000     0.00000
  largest force 17.3 meV/Å
point 2
DAV:   8    -0.133569345060E+03    0.11977E-06   -0.22570E-07   712   0.422E-03
   1 F= -.13356935E+03 E0= -.13356935E+03  d E =-.236433E-35
  in kB      38.77070    38.91674    38.83734     0.00000     0.00000     0.00000
  largest force 4.4 meV/Å
```

The last point's cell, positions and forces are:

```
  volume of cell :      180.43
      direct lattice vectors                 reciprocal lattice vectors
     3.939555538  0.000000000  0.000000000     0.253835741  0.000000000 -0.000000000
     0.000000000  0.000000000  5.843100534    -0.000000000  0.000000000  0.171142015
     0.000000000 -7.838346287  0.000000000     0.000000000 -0.127577931  0.000000000

 POSITION                                       TOTAL-FORCE (eV/Angst)
 -----------------------------------------------------------------------------------
      0.00000     -6.32715      4.93708        -0.000000      0.001843      0.003967
      1.96978     -1.51120      2.01553        -0.000000     -0.001843      0.003967
      0.00000     -6.79315      0.01671         0.000000     -0.001414     -0.002429
      1.96978     -1.04520      2.93826        -0.000000      0.001414     -0.002429
      1.96978     -5.07545      3.03195         0.000000     -0.001408     -0.000568
      0.00000     -2.76289      0.11040         0.000000      0.001408     -0.000568
      0.00000     -2.88941      3.01240        -0.000000     -0.001235      0.000815
      1.96978     -4.94894      0.09085         0.000000      0.001235      0.000815
      0.00000     -7.17027      2.42376        -0.000000      0.000752     -0.001785
      1.96978     -0.66808      5.34531         0.000000     -0.000752     -0.001785
 -----------------------------------------------------------------------------------
    total drift:                                0.000000      0.000002      0.000153
```

The levels, in eV, are:

```
on the mesh  k = 0.0000 0.0000 0.0000  highest filled 3.6390  lowest empty 6.3921
at an edge   k = 0.0000 0.0000 0.0000  highest filled 3.6391  lowest empty 6.3922
```

The gap is 6.3921 − 3.6391 = 2.7530 eV.

At a target of 7.00 GPa the points were:

```
point 1
DAV:   8    -0.133312343429E+03    0.28901E-06   -0.39493E-06  1248   0.115E-02
   1 F= -.13331234E+03 E0= -.13331234E+03  d E =-.748843E-31
  in kB      69.99963    69.36108    69.25312     0.00000     0.00000     0.00000
  largest force 40.2 meV/Å
point 2
DAV:  11    -0.133337609586E+03   -0.22745E-06   -0.43423E-07   688   0.661E-03
   1 F= -.13333761E+03 E0= -.13333761E+03  d E =-.112542E-31
  in kB      68.32561    68.99069    68.69736     0.00000     0.00000     0.00000
  largest force 15.1 meV/Å
point 3
DAV:   8    -0.133334460502E+03    0.25779E-07   -0.13633E-07   712   0.482E-03
   1 F= -.13333446E+03 E0= -.13333446E+03  d E =-.299381E-31
  in kB      68.73283    68.92722    68.85416     0.00000     0.00000     0.00000
  largest force 2.3 meV/Å
```

The last point's cell, positions and forces are:

```
  volume of cell :      173.55
      direct lattice vectors                 reciprocal lattice vectors
     3.900010366  0.000000000  0.000000000     0.256409575  0.000000000 -0.000000000
     0.000000000  0.000000000  5.759090706    -0.000000000  0.000000000  0.173638522
     0.000000000 -7.726789811  0.000000000     0.000000000 -0.129419853  0.000000000

 POSITION                                       TOTAL-FORCE (eV/Angst)
 -----------------------------------------------------------------------------------
      0.00000     -6.19108      4.84739        -0.000000      0.000759     -0.001449
      1.95001     -1.53571      1.96785        -0.000000     -0.000759     -0.001449
      0.00000     -6.67772      5.75806         0.000000     -0.001387      0.000920
      1.95001     -1.04907      2.87851         0.000000      0.001387      0.000920
      1.95001     -5.02298      3.00701        -0.000000     -0.000251      0.000954
      0.00000     -2.70381      0.12746        -0.000000      0.000251      0.000954
      0.00000     -2.86092      2.98826         0.000000     -0.000015     -0.000784
      1.95001     -4.86587      0.10872         0.000000      0.000015     -0.000784
      0.00000     -7.09004      2.38729        -0.000000      0.002312      0.000359
      1.95001     -0.63675      5.26684        -0.000000     -0.002312      0.000359
 -----------------------------------------------------------------------------------
    total drift:                                0.000000      0.000000      0.005385
```

The levels, in eV, are:

```
on the mesh  k = 0.0000 0.0000 0.0000  highest filled 3.9358  lowest empty 6.6218
at an edge   k = 0.0000 0.0000 0.0000  highest filled 3.9358  lowest empty 6.6218
```

The gap is 6.6218 − 3.9358 = 2.6860 eV.

Together, the points are:

| pressure (GPa) | volume (Å³/atom) | energy (meV/atom) | a, b, c (Å) | space group | gap (eV) | H–N (Å) | Sr–N (Å) | Sr–S (Å) |
| --- | --- | --- | --- | --- | --- | --- | --- | --- |
| -1.004 | 19.589 | 1.14 | 4.0292, 8.0547, 6.0359 | Pmn21 | 2.886 | 1.0357 | 2.6983 | 3.0105 |
| 0.000 | 19.219 | 0.00 | 4.0083, 8.0070, 5.9884 | Pmn21 | 2.856 | 1.0353 | 2.6828 | 2.9929 |
| 1.005 | 18.882 | 1.07 | 3.9892, 7.9618, 5.9451 | Pmn21 | 2.826 | 1.0349 | 2.6686 | 2.9766 |
| 2.004 | 18.583 | 3.91 | 3.9711, 7.9182, 5.9098 | Pmn21 | 2.803 | 1.0345 | 2.6552 | 2.9619 |
| 3.995 | 18.043 | 13.96 | 3.9396, 7.8383, 5.8431 | Pmn21 | 2.753 | 1.0337 | 2.6314 | 2.9353 |
| 7.000 | 17.355 | 37.45 | 3.9000, 7.7268, 5.7591 | Pmn21 | 2.686 | 1.0325 | 2.6000 | 2.9013 |

By 7.00 GPa the crystal's lengths have changed by -3.34% on average, and its mean bond lengths by -0.26% for H–N, -3.09% for Sr–N and -3.06% for Sr–S. The columns of bonds follow the same pairs of atoms at every pressure, those that at rest are within 1.2 times an atom's nearest distance and under 1 Å longer than the sum of the covalent radii, or else under 1.1 times that sum, counting only a cation's distances to anions.

The Birch–Murnaghan equation of third order is P = (3K/2)(x⁷ − x⁵)[1 + (3/4)(K′ − 4)(x² − 1)], with x = (V₀/V)^(1/3). With V₀ held at 19.219 Å³/atom, a fit to 6 points gives K = 55.3 ± 0.2 GPa and K′ = 4.24 ± 0.07, where the error bars are the standard errors of the fit. It returns the pressures -1.010 0.000 1.015 2.000 3.989 7.002 GPa, and misses none by more than 0.010. The same equation fitted to the energies, with V₀ free, gives V₀ = 19.224 Å³/atom, K = 55.2 GPa and K′ = 4.24. A single crystal under pressure has the same stress everywhere, so K should equal Reuss's bound from the elastic tensor, which is 55.3 GPa.

The parabola through the three points nearest to zero pressure gives the gap a slope of -29.7 ± 1.5 meV/GPa. Against the logarithm of the volume the slope, which is the gap's deformation potential, is +1.63 ± 0.05 eV. The error bar is the largest change as further points join the fit.

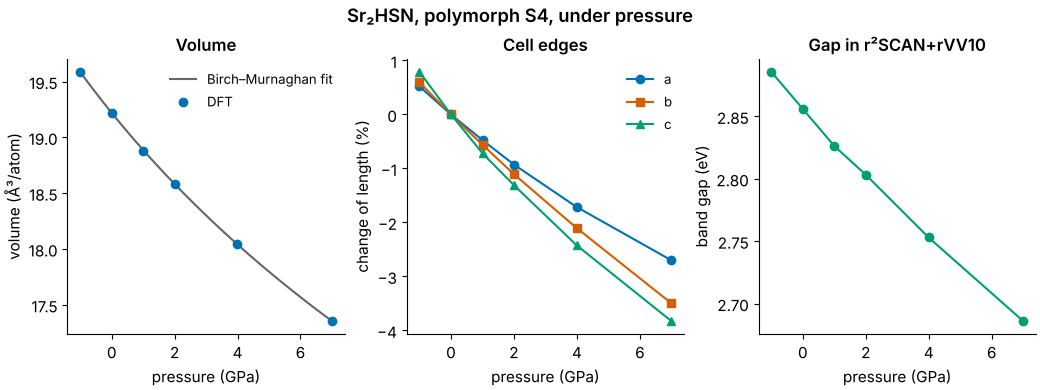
The volume of polymorph S4 against pressure (left), and the change in its cell's edges (middle) and its gap in DFT (right). That is the conventional Pmn21 cell of these runs, whose a, b and c at rest are 4.01, 8.01 and 5.99 Å. At 7.00 GPa the volume is 9.7% smaller than at rest.

### As a strained film

The (0 1 0) planes are the lattice's most widely spaced, with the normal (0.00, 1.00, 0.00), and are the one orientation tried for a film. That plane is stretched or squeezed equally in all directions, as a substrate would hold it, with a positive misfit for a stretch, while the atoms, the thickness and the tilt of the cell's third axis relax. The cell is bulk crystal, with no surface or interface.

At a misfit of -3.0% the points were:

```
point 1
DAV:   9    -0.133577241393E+03    0.73249E-07   -0.70127E-07   996   0.647E-03
   1 F= -.13357724E+03 E0= -.13357724E+03  d E =-.202908E-30
  in kB      35.77210    -2.03871    36.79265     0.00000     0.00000     0.00000
  largest force 19.9 meV/Å
point 2
DAV:  10    -0.133577370179E+03    0.10177E-06   -0.62316E-08   672   0.276E-03
   1 F= -.13357737E+03 E0= -.13357737E+03  d E =-.440364E-29
  in kB      36.27043    -0.98532    37.19317     0.00000     0.00000     0.00000
  largest force 1.1 meV/Å
```

The last point's cell, positions and forces are:

```
  volume of cell :      184.31
      direct lattice vectors                 reciprocal lattice vectors
     3.888089300  0.000000000  0.000000000     0.257195739  0.000000000 -0.000000000
     0.000000000  0.000000000  5.808707400    -0.000000000  0.000000000  0.172155340
     0.000000000 -8.160603712  0.000000000     0.000000000 -0.122539954  0.000000000

 POSITION                                       TOTAL-FORCE (eV/Angst)
 -----------------------------------------------------------------------------------
      0.00000     -6.64091      4.91167        -0.000000     -0.000148      0.000707
      1.94404     -1.51970      2.00732        -0.000000      0.000148      0.000707
      0.00000     -7.10904      0.02378        -0.000000     -0.000921     -0.000625
      1.94404     -1.05156      2.92813        -0.000000      0.000921     -0.000625
      1.94404     -5.24713      2.98694        -0.000000      0.000281      0.000079
      0.00000     -2.91347      0.08259        -0.000000     -0.000281      0.000079
      0.00000     -2.97866      2.97265         0.000000      0.000942     -0.000054
      1.94404     -5.18194      0.06830         0.000000     -0.000942     -0.000054
      0.00000     -7.43076      2.44785        -0.000000     -0.000534     -0.000107
      1.94404     -0.72984      5.35221         0.000000      0.000534     -0.000107
 -----------------------------------------------------------------------------------
    total drift:                                0.000000     -0.000003     -0.006957
```

The levels, in eV, are:

```
on the mesh  k = 0.0000 0.0000 0.0000  highest filled 3.5919  lowest empty 6.2245
at an edge   k = 0.0000 0.0000 0.0000  highest filled 3.5919  lowest empty 6.2245
```

The gap is 6.2245 − 3.5919 = 2.6326 eV.

At a misfit of -1.5% the points were:

```
point 1
DAV:   9    -0.133676785527E+03   -0.18419E-06   -0.17678E-07   912   0.359E-03
   1 F= -.13367679E+03 E0= -.13367679E+03  d E =-.515712E-26
  in kB      16.85981    -1.67308    16.68198     0.00000     0.00000     0.00000
  largest force 13.3 meV/Å
point 2
DAV:   8    -0.133676863501E+03   -0.45244E-06   -0.13835E-07   688   0.466E-03
   1 F= -.13367686E+03 E0= -.13367686E+03  d E =-.114488E-25
  in kB      17.18281    -1.00935    16.83416     0.00000     0.00000     0.00000
  largest force 1.0 meV/Å
```

The last point's cell, positions and forces are:

```
  volume of cell :      188.20
      direct lattice vectors                 reciprocal lattice vectors
     3.948214400  0.000000000  0.000000000     0.253279052  0.000000000 -0.000000000
     0.000000000  0.000000000  5.898532700    -0.000000000  0.000000000  0.169533688
     0.000000000 -8.081087752  0.000000000     0.000000000 -0.123745717  0.000000000

 POSITION                                       TOTAL-FORCE (eV/Angst)
 -----------------------------------------------------------------------------------
      0.00000     -6.58767      5.00074         0.000000     -0.000071      0.000278
      1.97411     -1.49342      2.05147         0.000000      0.000071      0.000278
      0.00000     -7.03281      0.03573         0.000000     -0.000976     -0.000191
      1.97411     -1.04827      2.98499         0.000000      0.000976     -0.000191
      1.97411     -5.20353      3.03391         0.000000      0.000200      0.000251
      0.00000     -2.87755      0.08464         0.000000     -0.000200      0.000251
      0.00000     -2.95767      3.01729        -0.000000      0.000890     -0.000137
      1.97411     -5.12342      0.06802         0.000000     -0.000890     -0.000137
      0.00000     -7.36116      2.46157        -0.000000     -0.000526     -0.000202
      1.97411     -0.71993      5.41084        -0.000000      0.000526     -0.000202
 -----------------------------------------------------------------------------------
    total drift:                                0.000000     -0.000002     -0.006410
```

The levels, in eV, are:

```
on the mesh  k = 0.0000 0.0000 0.0000  highest filled 3.3818  lowest empty 6.1337
at an edge   k = 0.0000 0.0000 0.0000  highest filled 3.3818  lowest empty 6.1337
```

The gap is 6.1337 − 3.3818 = 2.7519 eV.

At a misfit of +1.5% the points were:

```
point 1
DAV:   9    -0.133679213696E+03   -0.25297E-07   -0.26091E-07   876   0.366E-03
   1 F= -.13367921E+03 E0= -.13367921E+03  d E =-.624173E-20
  in kB     -18.09506    -0.30304   -16.44679     0.00000     0.00000     0.00000
  largest force 14.7 meV/Å
point 2
DAV:   8    -0.133679320335E+03    0.28898E-06   -0.16485E-07   672   0.454E-03
   1 F= -.13367932E+03 E0= -.13367932E+03  d E =-.149803E-14
  in kB     -18.34840    -1.02214   -16.58031     0.00000     0.00000     0.00000
  largest force 3.3 meV/Å
```

The last point's cell, positions and forces are:

```
  volume of cell :      196.28
      direct lattice vectors                 reciprocal lattice vectors
     4.068464600  0.000000000  0.000000000     0.245792971  0.000000000 -0.000000000
     0.000000000  0.000000000  6.078183500    -0.000000000  0.000000000  0.164522838
     0.000000000 -7.937095558  0.000000000     0.000000000 -0.125990672  0.000000000

 POSITION                                       TOTAL-FORCE (eV/Angst)
 -----------------------------------------------------------------------------------
      0.00000     -6.47271      5.18476         0.000000     -0.000959      0.000200
      2.03423     -1.46438      2.14566         0.000000      0.000959      0.000200
      0.00000     -6.88951      0.05519        -0.000000      0.003287     -0.000566
      2.03423     -1.04758      3.09428        -0.000000     -0.003287     -0.000566
      2.03423     -5.12721      3.12765         0.000000     -0.000304     -0.000156
      0.00000     -2.80988      0.08855         0.000000      0.000304     -0.000156
      0.00000     -2.92442      3.10886         0.000000     -0.000136     -0.000152
      2.03423     -5.01267      0.06977         0.000000      0.000136     -0.000152
      0.00000     -7.23721      2.48544        -0.000000      0.000003      0.000674
      2.03423     -0.69989      5.52453        -0.000000     -0.000003      0.000674
 -----------------------------------------------------------------------------------
    total drift:                                0.000000      0.000003     -0.003051
```

The levels, in eV, are:

```
on the mesh  k = 0.0000 0.0000 0.0000  highest filled 3.0464  lowest empty 5.9410
at an edge   k = 0.0000 0.0000 0.0000  highest filled 3.0464  lowest empty 5.9410
```

The gap is 5.9410 − 3.0464 = 2.8946 eV.

At a misfit of +3.0% the points were:

```
point 1
DAV:   9    -0.133589635170E+03    0.14252E-06   -0.44246E-07   928   0.673E-03
   1 F= -.13358964E+03 E0= -.13358964E+03  d E =-.544332E-25
  in kB     -33.69311     1.44756   -28.72062     0.00000     0.00000     0.00000
  largest force 24.8 meV/Å
point 2
DAV:  11    -0.133592395914E+03   -0.22984E-06   -0.21049E-07   688   0.476E-03
   1 F= -.13359240E+03 E0= -.13359240E+03  d E =-.968607E-24
  in kB     -34.72891    -0.64670   -29.69719     0.00000     0.00000     0.00000
  largest force 8.1 meV/Å
point 3
DAV:   8    -0.133592482253E+03    0.22084E-06   -0.18154E-07   672   0.457E-03
   1 F= -.13359248E+03 E0= -.13359248E+03  d E =-.580246E-23
  in kB     -34.63960    -1.10605   -29.92230     0.00000     0.00000     0.00000
  largest force 3.9 meV/Å
```

The last point's cell, positions and forces are:

```
  volume of cell :      200.47
      direct lattice vectors                 reciprocal lattice vectors
     4.128589700  0.000000000  0.000000000     0.242213461  0.000000000 -0.000000000
     0.000000000  0.000000000  6.168008800    -0.000000000  0.000000000  0.162126876
     0.000000000 -7.872348605  0.000000000     0.000000000 -0.127026895  0.000000000

 POSITION                                       TOTAL-FORCE (eV/Angst)
 -----------------------------------------------------------------------------------
      0.00000     -6.40985      5.27963         0.000000     -0.000567     -0.003885
      2.06429     -1.46250      2.19563         0.000000      0.000567     -0.003885
      0.00000     -6.82016      0.06362        -0.000000      0.000661      0.002181
      2.06429     -1.05218      3.14762        -0.000000     -0.000661      0.002181
      2.06429     -5.09523      3.17358        -0.000000     -0.000694      0.001535
      0.00000     -2.77712      0.08958        -0.000000      0.000694      0.001535
      0.00000     -2.91277      3.15690         0.000000      0.000398     -0.000602
      2.06429     -4.95957      0.07289         0.000000     -0.000398     -0.000602
      0.00000     -7.18292      2.49450        -0.000000     -0.001285      0.000771
      2.06429     -0.68943      5.57850        -0.000000      0.001285      0.000771
 -----------------------------------------------------------------------------------
    total drift:                                0.000000      0.000000     -0.003175
```

The levels, in eV, are:

```
on the mesh  k = 0.0000 0.0000 0.0000  highest filled 2.9702  lowest empty 5.8383
at an edge   k = 0.0000 0.0000 0.0000  highest filled 2.9703  lowest empty 5.8383
```

The gap is 5.8383 − 2.9703 = 2.8680 eV.

The stress that the unstrained cell keeps does work on any strain, which would favour one sign. So the strain energy is the energy less V₀ σ₀:ε, where ε is the whole strain of the relaxed cell. Together, the points are:

| misfit (%) | energy (meV/atom) | strain energy (meV/atom) | from the elastic tensor (meV/atom) | mean tension in the plane (GPa) | strain along the normal (%) | space group | gap (eV) |
| --- | --- | --- | --- | --- | --- | --- | --- |
| -3.0 | 13.16 | 13.12 | 12.40 | -3.783 | 1.92 | Pmn21 | 2.633 |
| -1.5 | 3.21 | 3.19 | 3.10 | -1.808 | 0.93 | Pmn21 | 2.752 |
| 0.0 | 0.00 | 0.00 | 0.00 | 0.000 | 0.00 | Pmn21 | 2.856 |
| 1.5 | 2.97 | 2.99 | 3.10 | 1.644 | -0.87 | Pmn21 | 2.895 |
| 3.0 | 11.65 | 11.70 | 12.40 | 3.128 | -1.68 | Pmn21 | 2.868 |

The elastic tensor gives this plane a biaxial modulus M of 114.9 GPa, an energy of M e² per volume, and a strain along the normal of -0.61 e. The strain energies depart from that as the response stops being linear.

A strain can split a band edge or change which band it is, so the gap's slope is given for each side, from the unstrained point and the nearest other. For each 1% by which the misfit rises it is +69 ± 5 meV when squeezed and +26 ± 22 meV when stretched. The error bar is the change when the further point is used instead.

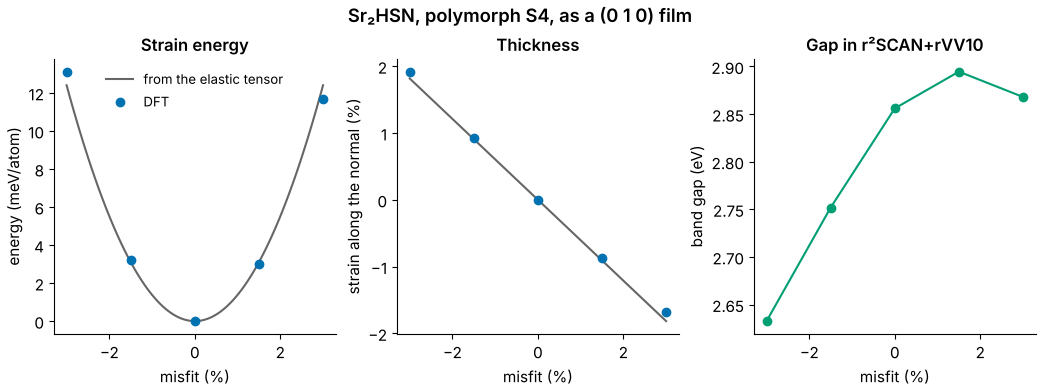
The strain energy of polymorph S4 when its (0 1 0) plane is stretched or squeezed equally in all directions (left), and its strain along the normal (middle) and its gap in DFT (right). The grey lines are what the elastic tensor predicts.

### How far to trust it

The error bars are those of the fits, and leave out the functional's error and the effect of temperature. These runs follow this polymorph alone, in its own cell and symmetry, so they would miss most transitions. These gaps are those of r²SCAN+rVV10, which are usually too small, so their changes mean more than their sizes.
